# The gap against temperature: Ca2Mn2Al6Fe5HgO20, polymorph F1

The nominal charges in Ca2Mn2Al6Fe5HgO20 are Ca +2, Mn +3, Al +3, Fe +2, Hg +2 and O -2.

## The gap against temperature of Ca2Mn2Al6Fe5HgO20 in polymorph F1

Structure: F1-2 (P1), 36 atoms, which stands for 95% of the polymorph's weight at 300 K; these results are for that ordering alone
Spins: collinear, with opposed sublattices (Mn↑, Mn↑, Fe↓, Fe↓, Fe↑, Fe↓, Fe↓), held fully ordered at every temperature; U − J: Mn 2.9 eV, Fe 2.9 eV, from the calculation of the Hubbard U

Atoms move even at 0 K, and that moves the band edges. The shift is found here by freezing the motion. In a supercell every phonon is given its root mean square amplitude at a temperature, with a random sign, and DFT gives the levels of that one arrangement. Each pattern of signs is calculated forward and reversed, which cancels every term that is odd in the displacements, and several patterns show how much is left of the cross terms between modes. The same signs serve at every temperature. Freezing the atoms is sound between levels that lie far more than a phonon's energy apart, and is rough for closer ones.

The levels are from VASP with r²SCAN+rVV10+U at a cutoff of 500 eV. The density is summed at the one wave vector (¼, ¼, ¼) of the supercell, which can split degenerate levels a little, and the wave vectors of the band edges are added with no weight. The weighted point alone sets the Fermi level, so the occupations that VASP prints at the others mean nothing, and the edges are found by counting bands. Only differences from the same supercell at rest are used. A single edge's shift is measured from the cell's mean electrostatic potential, and only the gap's is free of that reference.

### The magnetic state

The crystal's own cell was first run in r²SCAN+rVV10+U with its moment free, at 600 eV and on a 5×5×2 mesh. VASP's last line, and its levels at the edges, were:

```
   1 F= -.41845804E+03 E0= -.41845804E+03  d E =-.273535E-17  mag=    -5.9999
 spin component 1
 k-point    14 :       0.0000    0.0000    0.5000
  band No.  band energies     occupation
    140       5.7188      1.00000
    141       5.8599      1.00000
    142       6.8988      0.00000
    143       6.9678      0.00000
```

The moments within the atoms' spheres, in μB, are +4.00 on Mn, +4.00 on Mn, −3.94 on Fe, −3.93 on Fe, +3.31 on Fe, −3.93 on Fe and −3.93 on Fe, and the gap is 1.039 eV. Every supercell that is shown ends with this cell's net moment, −6 μB for each cell in it, and takes these edges' wave vectors. The supercells' energies can't be compared with this one, as their cutoff and wave vectors differ.

### The supercells and their phonons

A displaced supercell samples only the phonons whose waves fit it, so it should be wide in every direction. Among the multiples of the cell of its size, the roundest was taken, and a smaller one to show how much the size matters.

| Supercell | Atoms | Rows, in the cell's vectors | Lengths (Å) | Volume (Å³) |
| --- | --- | --- | --- | --- |
| Main | 72 | −1 −1 0; −1 1 0; 0 0 −1 | 5.87, 10.03, 14.30 | 827 |
| Small | 36 | 1 0 0; 0 1 0; 0 0 1 | 5.79, 5.83, 14.30 | 413 |

The phonons come from PET-MAD, a potential learned from r²SCAN, which is the one meant here unless another is named, by displacements of 0.02 Å at DFT's lattice. Relaxed in it, the atoms moved by up to 0.53 Å, to another structure, so its curvatures were taken at DFT's own positions, where its forces reach 1.95 eV/Å. All of that took 76 s of wall time on 16 virtual x86-64 CPUs (AMD EPYC), loading included. The main supercell has 213 modes besides the translations, of which 2 lie under 0.25 THz or are imaginary and are given no amplitude. Their frequencies in THz are:

```
2.65i 2.60i 0.86 1.12 1.34 1.37 1.57 1.70 1.87 2.01 2.32 2.52 2.54 2.81 2.90 3.25
3.46 3.50 3.54 3.65 3.71 3.80 3.85 4.11 4.22 4.36 4.36 4.54 4.55 4.60 4.70 4.73
4.78 4.84 4.94 5.08 5.08 5.16 5.20 5.29 5.33 5.42 5.49 5.61 5.68 5.75 5.78 5.92
5.97 5.97 6.00 6.02 6.04 6.32 6.33 6.35 6.37 6.38 6.45 6.54 6.69 6.71 6.93 7.07
7.13 7.16 7.22 7.43 7.46 7.52 7.59 7.67 7.89 7.94 8.06 8.07 8.08 8.28 8.28 8.48
8.48 8.65 8.71 8.75 8.86 8.89 8.89 9.04 9.17 9.30 9.33 9.34 9.45 9.52 9.59 9.65
9.74 9.79 10.09 10.11 10.29 10.30 10.38 10.46 10.46 10.48 10.65 10.73 10.78 10.78 10.86 10.89
10.98 11.00 11.01 11.10 11.27 11.31 11.39 11.42 11.48 11.53 11.60 11.73 11.73 11.80 11.81 11.92
11.93 12.02 12.02 12.20 12.21 12.28 12.32 12.45 12.47 12.60 12.64 12.66 12.81 12.82 12.87 12.93
12.94 12.98 13.07 13.16 13.28 13.38 13.54 13.60 13.62 13.72 13.75 13.81 13.87 13.90 14.08 14.15
14.17 14.22 14.25 14.44 14.45 14.54 14.71 14.87 14.89 15.10 15.19 15.41 15.67 15.69 16.14 16.26
16.32 16.45 16.60 16.74 17.22 17.28 17.52 17.53 17.78 17.92 17.96 18.29 18.55 18.70 18.76 18.87
19.14 19.66 19.94 20.06 20.18 20.47 20.48 20.60 20.86 21.00 21.17 21.31 21.44 21.56 21.75 22.52
22.76 26.43 26.54 28.39 28.41
```

A mode of angular frequency ω has the mean square amplitude σ² = (ħ/2ω) coth(ħω/2kT), in coordinates weighted by the square root of the mass. Summed over the modes, that gives each element's root mean square displacement along one axis, in pm:

| T (K) | O | Al | Ca | Mn | Fe | Hg |
| --- | --- | --- | --- | --- | --- | --- |
| 0 | 5.7 | 4.3 | 5.5 | 4.1 | 3.8 | 4.0 |
| 75 | 6.0 | 4.6 | 6.5 | 4.3 | 4.3 | 6.5 |
| 150 | 6.9 | 5.2 | 8.2 | 5.2 | 5.3 | 9.0 |
| 300 | 8.7 | 6.6 | 11.2 | 6.9 | 7.0 | 12.7 |
| 600 | 11.8 | 9.0 | 15.7 | 9.5 | 9.8 | 18.0 |

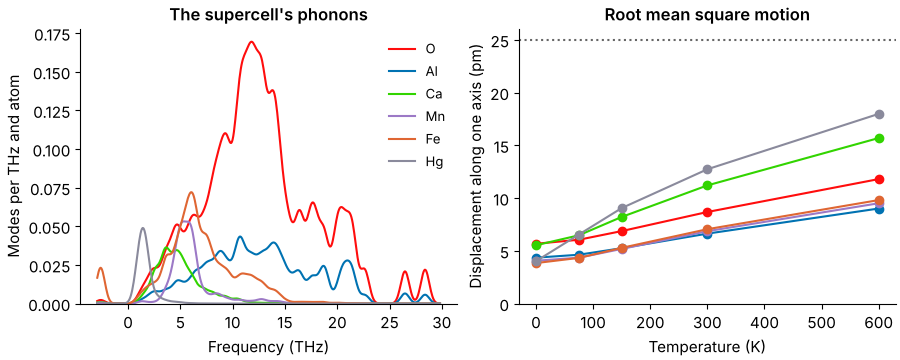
The phonons from which the supercell of 72 atoms is displaced, divided among the elements by their shares of each mode's kinetic energy (left), and each element's harmonic motion (right). Temperatures at which any element passes the dotted line aren't used.

Harmonic motion is taken as a guide only up to 25 pm, and the supercells are displaced as at 0, 300 and 600 K.

### The main supercell, of 72 atoms

At rest its 576 electrons fill 282 and 294 bands in the two spins. VASP's settings, its cycles and its levels round the gap were:

```
ENCUT = 500
EDIFF = 2.16e-05
NBANDS = 359
ISMEAR = 0
SIGMA = 0.02
ISPIN = 2
NUPDOWN = -12
LDAU = True
LDAUL = -1 -1 -1 2 2 -1
LDAUU = 0.0 0.0 0.0 2.9 2.9 0.0
METAGGA = R2SCAN
LUSE_VDW = True
BPARAM = 11.95
CPARAM = 0.0093
ISYM = -1
```

```
       N       E                     dE             d eps       ncg     rms          rms(c)
DAV:   1     0.168890911437E+05    0.16889E+05   -0.22534E+05  3435   0.254E+03
DAV:   2     0.365982668423E+04   -0.13229E+05   -0.12584E+05  3465   0.113E+03
DAV:   3     0.528260329626E+02   -0.36070E+04   -0.33666E+04  5445   0.807E+02
DAV:   4    -0.835553036172E+03   -0.88838E+03   -0.79941E+03  5685   0.501E+02
DAV:   5    -0.107709601880E+04   -0.24154E+03   -0.22864E+03  5685   0.341E+02
DAV:   6    -0.114627823307E+04   -0.69182E+02   -0.66632E+02  5760   0.178E+02    0.116E+02
DAV:   7    -0.844992226465E+03    0.30129E+03   -0.57325E+02  5340   0.213E+02    0.513E+01
DAV:   8    -0.836849050757E+03    0.81432E+01   -0.16493E+02  5760   0.107E+02    0.352E+01
DAV:   9    -0.834376562434E+03    0.24725E+01   -0.66675E+01  5760   0.725E+01    0.259E+01
DAV:  10    -0.835322338724E+03   -0.94578E+00   -0.23095E+01  5175   0.462E+01    0.151E+01
DAV:  11    -0.836414468851E+03   -0.10921E+01   -0.85589E+00  5220   0.225E+01    0.634E+00
DAV:  12    -0.836325211497E+03    0.89257E-01   -0.19933E+00  5520   0.151E+01    0.313E+00
DAV:  13    -0.836334879483E+03   -0.96680E-02   -0.65216E-01  5580   0.654E+00    0.194E+00
DAV:  14    -0.836345719188E+03   -0.10840E-01   -0.10877E-01  5625   0.285E+00    0.149E+00
DAV:  15    -0.836344314898E+03    0.14043E-02   -0.50366E-02  5280   0.187E+00    0.577E-01
DAV:  16    -0.836343488037E+03    0.82686E-03   -0.20345E-02  5160   0.152E+00    0.323E-01
DAV:  17    -0.836344354370E+03   -0.86633E-03   -0.73917E-03  5565   0.700E-01    0.148E-01
DAV:  18    -0.836344374242E+03   -0.19872E-04   -0.18083E-03  5490   0.297E-01    0.818E-02
DAV:  19    -0.836344380348E+03   -0.61065E-05   -0.52954E-04  4845   0.152E-01    0.568E-02
DAV:  20    -0.836344399567E+03   -0.19219E-04   -0.27674E-04  2865   0.118E-01    0.384E-02
DAV:  21    -0.836344430341E+03   -0.30774E-04   -0.23878E-04  2895   0.996E-02    0.283E-02
DAV:  22    -0.836344480357E+03   -0.50017E-04   -0.27493E-04  3810   0.878E-02    0.253E-02
DAV:  23    -0.836344495375E+03   -0.15017E-04   -0.64033E-05  2505   0.588E-02
   1 F= -.83634450E+03 E0= -.83634450E+03  d E =-.816660E-14  mag=   -12.0000
```

```
 spin component 1
 k-point     2 :       0.0000    0.0000   -0.5000
  band No.  band energies     occupation
    277       5.2537      1.00000
    278       5.2855      1.00000
    279       5.5311      1.00000
    280       5.5438      1.00000
    281       5.7217      1.00000
    282       5.8640      0.87445
    283       6.9035      0.00000
    284       6.9769      0.00000
    285       7.2163      0.00000
    286       7.2546      0.00000
    287       7.5697      0.00000
    288       7.6179      0.00000
```

In the supercell's zone the valence edge lies at (0, 0, −0.5) in spin 1, and the conduction edge at (0, 0, −0.5) in spin 1. The gap at rest is 6.9035 − 5.8640 = 1.0395 eV, the energy is −836.3445 eV, and the root mean square force 0.132 eV/Å.

Vibrations mix levels that are closer than a phonon's energy, which here reaches 117 meV. So each edge is followed as the mean of a group of levels, cut off at the widest spacing that starts within 100 meV of the edge and ends beyond 35 meV. That is one level for the valence edge, at 5.8640 eV, and the mean of 2 levels within 0.073 eV for the conduction edge, at 6.9402 eV. Their separation at rest is 1.0762 eV, and its change is taken as the gap's shift.

#### Main supercell at 0 K

Pattern 1, forward: 23 cycles, energy −832.4766 eV, root mean square force 1.003 eV/Å.

```
 spin component 1
 k-point     2 :       0.0000    0.0000   -0.5000
  band No.  band energies     occupation
    277       5.1108      1.00000
    278       5.1929      1.00000
    279       5.2905      1.00000
    280       5.4105      1.00000
    281       5.9413      1.00000
    282       6.0634      1.00000
    283       6.8579      0.00000
    284       6.9285      0.00000
    285       7.1521      0.00000
    286       7.2462      0.00000
    287       7.3992      0.00000
    288       7.4550      0.00000
```

Pattern 1, reversed: 30 cycles, energy −832.8307 eV, root mean square force 0.915 eV/Å.

```
 spin component 1
 k-point     2 :       0.0000    0.0000   -0.5000
  band No.  band energies     occupation
    277       5.5763      1.00000
    278       5.6840      1.00000
    279       5.7141      1.00000
    280       5.7589      1.00000
    281       6.0979      1.00000
    282       6.1765      1.00000
    283       6.8502      0.00000
    284       6.9361      0.00000
    285       7.0496      0.00000
    286       7.3306      0.00000
    287       7.5389      0.00000
    288       7.5706      0.00000
```

Pattern 2, forward: 30 cycles, energy −833.4767 eV, root mean square force 0.851 eV/Å.

```
 spin component 1
 k-point     2 :       0.0000    0.0000   -0.5000
  band No.  band energies     occupation
    277       5.2912      1.00000
    278       5.4142      1.00000
    279       5.5717      1.00000
    280       5.7569      1.00000
    281       5.9220      1.00000
    282       6.0815      1.00000
    283       6.8512      0.00000
    284       6.9020      0.00000
    285       7.1912      0.00000
    286       7.2590      0.00000
    287       7.4663      0.00000
    288       7.5541      0.00000
```

Pattern 2, reversed: 28 cycles, energy −833.7859 eV, root mean square force 0.718 eV/Å.

```
 spin component 1
 k-point     2 :       0.0000    0.0000   -0.5000
  band No.  band energies     occupation
    277       5.2456      1.00000
    278       5.2908      1.00000
    279       5.3616      1.00000
    280       5.5556      1.00000
    281       5.6648      1.00000
    282       5.7444      1.00000
    283       6.9329      0.00000
    284       6.9746      0.00000
    285       7.2262      0.00000
    286       7.3287      0.00000
    287       7.5414      0.00000
    288       7.6727      0.00000
```

Pattern 3, forward: 27 cycles, energy −833.1636 eV, root mean square force 0.847 eV/Å.

```
 spin component 1
 k-point     2 :       0.0000    0.0000   -0.5000
  band No.  band energies     occupation
    277       5.2159      1.00000
    278       5.2574      1.00000
    279       5.4353      1.00000
    280       5.5210      1.00000
    281       5.6533      1.00000
    282       5.7168      1.00000
    283       6.8593      0.00000
    284       6.9207      0.00000
    285       7.1736      0.00000
    286       7.4265      0.00000
    287       7.5320      0.00000
    288       7.6044      0.00000
```

Pattern 3, reversed: 30 cycles, energy −833.2832 eV, root mean square force 0.851 eV/Å.

```
 spin component 1
 k-point     2 :       0.0000    0.0000   -0.5000
  band No.  band energies     occupation
    277       5.4010      1.00000
    278       5.4318      1.00000
    279       5.5683      1.00000
    280       5.6216      1.00000
    281       5.8761      1.00000
    282       6.0664      1.00000
    283       6.6877      0.00000
    284       6.7440      0.00000
    285       6.9841      0.00000
    286       7.2933      0.00000
    287       7.3511      0.00000
    288       7.4547      0.00000
```

| Pattern | Separation, forward (eV) | Reversed (eV) | Their mean (eV) | Less that at rest (meV) | Valence edge's shift (meV) | Conduction edge's shift (meV) |
| --- | --- | --- | --- | --- | --- | --- |
| 1 | 0.8298 | 0.7167 | 0.7732 | −303.0 | +255.9 | −47.0 |
| 2 | 0.7951 | 1.2093 | 1.0022 | −74.0 | +49.0 | −25.0 |
| 3 | 1.1732 | 0.6494 | 0.9113 | −164.9 | +27.6 | −137.3 |

The mean shift of the gap is −180.6 meV, with a standard error of 66.6 meV over the 3 patterns.

#### Main supercell at 300 K

Pattern 1, forward: 22 cycles, energy −830.0826 eV, root mean square force 1.303 eV/Å.

```
 spin component 1
 k-point     2 :       0.0000    0.0000   -0.5000
  band No.  band energies     occupation
    277       5.1143      1.00000
    278       5.2513      1.00000
    279       5.3645      1.00000
    280       5.4652      1.00000
    281       5.9993      1.00000
    282       6.1241      1.00000
    283       6.8458      0.00000
    284       6.9239      0.00000
    285       7.1625      0.00000
    286       7.1760      0.00000
    287       7.2939      0.00000
    288       7.4195      0.00000
```

Pattern 1, reversed: 31 cycles, energy −830.8327 eV, root mean square force 1.052 eV/Å.

```
 spin component 1
 k-point     2 :       0.0000    0.0000   -0.5000
  band No.  band energies     occupation
    277       5.6580      1.00000
    278       5.7820      1.00000
    279       5.8480      1.00000
    280       5.9353      1.00000
    281       6.1245      1.00000
    282       6.2831      1.00000
    283       6.8335      0.00000
    284       6.9076      0.00000
    285       7.0260      0.00000
    286       7.3675      0.00000
    287       7.4558      0.00000
    288       7.4633      0.00000
```

Pattern 2, forward: 34 cycles, energy −831.5864 eV, root mean square force 1.024 eV/Å.

```
 spin component 1
 k-point     2 :       0.0000    0.0000   -0.5000
  band No.  band energies     occupation
    277       5.3439      1.00000
    278       5.4846      1.00000
    279       5.6630      1.00000
    280       5.8679      1.00000
    281       6.0009      1.00000
    282       6.1768      0.04635
    283       6.8767      0.00000
    284       6.9122      0.00000
    285       7.2288      0.00000
    286       7.2789      0.00000
    287       7.4368      0.00000
    288       7.5712      0.00000
```

Pattern 2, reversed: 28 cycles, energy −832.0291 eV, root mean square force 0.884 eV/Å.

```
 spin component 1
 k-point     2 :       0.0000    0.0000   -0.5000
  band No.  band energies     occupation
    277       5.2728      1.00000
    278       5.3066      1.00000
    279       5.4214      1.00000
    280       5.4947      1.00000
    281       5.5878      1.00000
    282       5.9016      1.00000
    283       6.9137      0.00000
    284       6.9744      0.00000
    285       7.2082      0.00000
    286       7.3197      0.00000
    287       7.5381      0.00000
    288       7.6432      0.00000
```

Pattern 3, forward: 24 cycles, energy −831.0038 eV, root mean square force 1.042 eV/Å.

```
 spin component 1
 k-point     2 :       0.0000    0.0000   -0.5000
  band No.  band energies     occupation
    277       5.2157      1.00000
    278       5.3510      1.00000
    279       5.4479      1.00000
    280       5.5669      1.00000
    281       5.6146      1.00000
    282       5.7160      1.00000
    283       6.7906      0.00000
    284       6.8695      0.00000
    285       7.1221      0.00000
    286       7.3251      0.00000
    287       7.4534      0.00000
    288       7.4984      0.00000
```

Pattern 3, reversed: 31 cycles, energy −831.2391 eV, root mean square force 1.041 eV/Å.

```
 spin component 1
 k-point     2 :       0.0000    0.0000   -0.5000
  band No.  band energies     occupation
    277       5.5093      1.00000
    278       5.5433      1.00000
    279       5.6253      1.00000
    280       5.6606      1.00000
    281       5.9623      1.00000
    282       6.1886      0.61769
    283       6.7051      0.00000
    284       6.7657      0.00000
    285       7.0186      0.00000
    286       7.3229      0.00000
    287       7.3696      0.00000
    288       7.4469      0.00000
```

| Pattern | Separation, forward (eV) | Reversed (eV) | Their mean (eV) | Less that at rest (meV) | Valence edge's shift (meV) | Conduction edge's shift (meV) |
| --- | --- | --- | --- | --- | --- | --- |
| 1 | 0.7607 | 0.5874 | 0.6741 | −402.1 | +339.6 | −62.5 |
| 2 | 0.7176 | 1.0425 | 0.8801 | −196.1 | +175.2 | −21.0 |
| 3 | 1.1140 | 0.5468 | 0.8304 | −245.8 | +88.3 | −157.5 |

The mean shift of the gap is −281.3 meV, with a standard error of 62.1 meV over the 3 patterns.

#### Main supercell at 600 K

Pattern 1, forward: 22 cycles, energy −825.1935 eV, root mean square force 1.947 eV/Å.

```
 spin component 1
 k-point     2 :       0.0000    0.0000   -0.5000
  band No.  band energies     occupation
    277       5.1598      1.00000
    278       5.2986      1.00000
    279       5.5256      1.00000
    280       5.7358      1.00000
    281       6.1209      1.00000
    282       6.2902      1.00000
    283       6.8507      0.00000
    284       6.9185      0.00000
    285       7.1145      0.00000
    286       7.1630      0.00000
    287       7.2739      0.00000
    288       7.3976      0.00000
```

Pattern 1, reversed: 33 cycles, energy −826.8597 eV, root mean square force 1.349 eV/Å.

```
 spin component 1
 k-point     2 :       0.0000    0.0000   -0.5000
  band No.  band energies     occupation
    277       5.7715      1.00000
    278       5.9046      1.00000
    279       6.0048      1.00000
    280       6.1152      1.00000
    281       6.2001      1.00000
    282       6.4194      1.00000
    283       6.7438      0.00000
    284       6.8356      0.00000
    285       7.0029      0.00000
    286       7.2878      0.00000
    287       7.2937      0.00000
    288       7.3822      0.00000
```

Pattern 2, forward: 37 cycles, energy −827.7967 eV, root mean square force 1.401 eV/Å.

```
 spin component 1
 k-point     2 :       0.0000    0.0000   -0.5000
  band No.  band energies     occupation
    277       5.3831      1.00000
    278       5.5569      1.00000
    279       5.7444      1.00000
    280       5.9763      1.00000
    281       6.0802      1.00000
    282       6.2741      1.00000
    283       6.8884      0.00000
    284       6.9064      0.00000
    285       7.2371      0.00000
    286       7.2934      0.00000
    287       7.3857      0.00000
    288       7.5678      0.00000
```

Pattern 2, reversed: 30 cycles, energy −828.7926 eV, root mean square force 1.155 eV/Å.

```
 spin component 1
 k-point     2 :       0.0000    0.0000   -0.5000
  band No.  band energies     occupation
    277       5.2497      1.00000
    278       5.4074      1.00000
    279       5.4699      1.00000
    280       5.5326      1.00000
    281       5.6802      1.00000
    282       6.0818      1.00000
    283       6.8706      0.00016
    284       6.9940      0.00000
    285       7.1986      0.00000
    286       7.3473      0.00000
    287       7.5349      0.00000
    288       7.6109      0.00000
```

Pattern 3, forward: 21 cycles, energy −827.0871 eV, root mean square force 1.388 eV/Å.

```
 spin component 1
 k-point     2 :       0.0000    0.0000   -0.5000
  band No.  band energies     occupation
    277       5.2899      1.00000
    278       5.4171      1.00000
    279       5.5264      1.00000
    280       5.5859      1.00000
    281       5.7270      1.00000
    282       5.8360      1.00000
    283       6.7016      0.00000
    284       6.8180      0.00000
    285       7.0703      0.00000
    286       7.2242      0.00000
    287       7.3742      0.00000
    288       7.4161      0.00000
```

Pattern 3, reversed: 30 cycles, energy −827.3151 eV, root mean square force 1.410 eV/Å.

```
 spin component 1
 k-point     2 :       0.0000    0.0000   -0.5000
  band No.  band energies     occupation
    277       5.5755      1.00000
    278       5.6663      1.00000
    279       5.7233      1.00000
    280       5.7690      1.00000
    281       6.0388      1.00000
    282       6.3143      1.00000
    283       6.6672      0.00000
    284       6.7471      0.00000
    285       6.9874      0.00000
    286       7.2919      0.00000
    287       7.3342      0.00000
    288       7.4174      0.00000
```

| Pattern | Separation, forward (eV) | Reversed (eV) | Their mean (eV) | Less that at rest (meV) | Valence edge's shift (meV) | Conduction edge's shift (meV) |
| --- | --- | --- | --- | --- | --- | --- |
| 1 | 0.5944 | 0.3703 | 0.4823 | −593.9 | +490.8 | −103.1 |
| 2 | 0.6233 | 0.8505 | 0.7369 | −339.3 | +314.0 | −25.4 |
| 3 | 0.9238 | 0.3929 | 0.6583 | −417.9 | +211.2 | −206.7 |

The mean shift of the gap is −450.3 meV, with a standard error of 75.3 meV over the 3 patterns.

### The small supercell, of 36 atoms

At rest its 288 electrons fill 141 and 147 bands in the two spins. VASP's settings, its cycles and its levels round the gap were:

```
ENCUT = 500
EDIFF = 1.08e-05
NBANDS = 180
ISMEAR = 0
SIGMA = 0.02
ISPIN = 2
NUPDOWN = -6
LDAU = True
LDAUL = -1 -1 -1 2 2 -1
LDAUU = 0.0 0.0 0.0 2.9 2.9 0.0
METAGGA = R2SCAN
LUSE_VDW = True
BPARAM = 11.95
CPARAM = 0.0093
ISYM = -1
```

```
       N       E                     dE             d eps       ncg     rms          rms(c)
DAV:   1     0.837252482281E+04    0.83725E+04   -0.11458E+05  1744   0.255E+03
DAV:   2     0.179661660195E+04   -0.65759E+04   -0.62585E+04  1760   0.112E+03
DAV:   3     0.402077372147E+01   -0.17926E+04   -0.16739E+04  2696   0.799E+02
DAV:   4    -0.430086213790E+03   -0.43411E+03   -0.39299E+03  2852   0.493E+02
DAV:   5    -0.544965480924E+03   -0.11488E+03   -0.10973E+03  2840   0.332E+02
DAV:   6    -0.575714918475E+03   -0.30749E+02   -0.29800E+02  2880   0.168E+02    0.829E+01
DAV:   7    -0.424901693321E+03    0.15081E+03   -0.27451E+02  2656   0.207E+02    0.364E+01
DAV:   8    -0.420231404304E+03    0.46703E+01   -0.78646E+01  2880   0.102E+02    0.251E+01
DAV:   9    -0.418699097866E+03    0.15323E+01   -0.32701E+01  2872   0.765E+01    0.183E+01
DAV:  10    -0.419171127056E+03   -0.47203E+00   -0.10711E+01  2592   0.450E+01    0.111E+01
DAV:  11    -0.419693495171E+03   -0.52237E+00   -0.45104E+00  2632   0.224E+01    0.459E+00
DAV:  12    -0.419666436834E+03    0.27058E-01   -0.10492E+00  2736   0.148E+01    0.231E+00
DAV:  13    -0.419667324979E+03   -0.88814E-03   -0.31384E-01  2800   0.700E+00    0.144E+00
DAV:  14    -0.419672386811E+03   -0.50618E-02   -0.52544E-02  2816   0.276E+00    0.110E+00
DAV:  15    -0.419671981899E+03    0.40491E-03   -0.26540E-02  2640   0.191E+00    0.447E-01
DAV:  16    -0.419671322476E+03    0.65942E-03   -0.10944E-02  2584   0.158E+00    0.246E-01
DAV:  17    -0.419671848797E+03   -0.52632E-03   -0.45136E-03  2808   0.759E-01    0.117E-01
DAV:  18    -0.419671905540E+03   -0.56743E-04   -0.10845E-03  2704   0.316E-01    0.704E-02
DAV:  19    -0.419671964610E+03   -0.59070E-04   -0.47291E-04  2520   0.173E-01    0.536E-02
DAV:  20    -0.419672037679E+03   -0.73069E-04   -0.42640E-04  1624   0.150E-01    0.423E-02
DAV:  21    -0.419672138780E+03   -0.10110E-03   -0.86466E-04  2288   0.159E-01    0.360E-02
DAV:  22    -0.419672182877E+03   -0.44097E-04   -0.15790E-04  1496   0.929E-02    0.319E-02
DAV:  23    -0.419672269116E+03   -0.86239E-04   -0.82887E-04  1392   0.152E-01    0.242E-02
DAV:  24    -0.419672332192E+03   -0.63075E-04   -0.59103E-04  1744   0.127E-01    0.201E-02
DAV:  25    -0.419672375783E+03   -0.43591E-04   -0.32794E-04  1600   0.980E-02    0.176E-02
DAV:  26    -0.419672405808E+03   -0.30025E-04   -0.47534E-04  1352   0.108E-01    0.141E-02
DAV:  27    -0.419672424361E+03   -0.18553E-04   -0.48152E-04  1344   0.107E-01    0.111E-02
DAV:  28    -0.419672439680E+03   -0.15319E-04   -0.10553E-04  1736   0.623E-02    0.742E-03
DAV:  29    -0.419672441024E+03   -0.13439E-05   -0.14845E-05  1232   0.435E-02
   1 F= -.41967244E+03 E0= -.41967244E+03  d E =-.199895E-13  mag=    -6.0000
```

```
 spin component 1
 k-point     2 :       0.0000    0.0000   -0.5000
  band No.  band energies     occupation
    136       4.7386      1.00000
    137       5.2034      1.00000
    138       5.2292      1.00000
    139       5.2668      1.00000
    140       5.7068      1.00000
    141       5.8429      0.98634
    142       6.8664      0.00000
    143       6.9107      0.00000
    144       7.2111      0.00000
    145       7.6643      0.00000
    146       7.7505      0.00000
    147       7.8867      0.00000
```

In the supercell's zone the valence edge lies at (0, 0, −0.5) in spin 1, and the conduction edge at (0, 0, −0.5) in spin 1. The gap at rest is 6.8664 − 5.8429 = 1.0235 eV, the energy is −419.6724 eV, and the root mean square force 0.160 eV/Å.

Vibrations mix levels that are closer than a phonon's energy, which here reaches 117 meV. So each edge is followed as the mean of a group of levels, cut off at the widest spacing that starts within 100 meV of the edge and ends beyond 35 meV. That is one level for the valence edge, at 5.8429 eV, and the mean of 2 levels within 0.044 eV for the conduction edge, at 6.8886 eV. Their separation at rest is 1.0457 eV, and its change is taken as the gap's shift.

#### Small supercell at 300 K

Pattern 1, forward: 31 cycles, energy −417.3577 eV, root mean square force 0.898 eV/Å.

```
 spin component 1
 k-point     2 :       0.0000    0.0000   -0.5000
  band No.  band energies     occupation
    136       4.9351      1.00000
    137       5.2791      1.00000
    138       5.3895      1.00000
    139       5.4239      1.00000
    140       5.7065      1.00000
    141       5.8256      1.00000
    142       6.6795      0.00000
    143       6.8795      0.00000
    144       7.1529      0.00000
    145       7.5017      0.00000
    146       7.5451      0.00000
    147       7.7345      0.00000
```

Pattern 1, reversed: 21 cycles, energy −417.5367 eV, root mean square force 0.881 eV/Å.

```
 spin component 1
 k-point     2 :       0.0000    0.0000   -0.5000
  band No.  band energies     occupation
    136       4.7895      1.00000
    137       4.8781      1.00000
    138       5.0946      1.00000
    139       5.3151      1.00000
    140       5.7059      1.00000
    141       5.7735      1.00000
    142       6.8846      0.00000
    143       7.0585      0.00000
    144       7.2504      0.00000
    145       7.7459      0.00000
    146       7.8722      0.00000
    147       8.1187      0.00000
```

Pattern 2, forward: 23 cycles, energy −417.6876 eV, root mean square force 0.785 eV/Å.

```
 spin component 1
 k-point     2 :       0.0000    0.0000   -0.5000
  band No.  band energies     occupation
    136       4.7991      1.00000
    137       5.0480      1.00000
    138       5.1108      1.00000
    139       5.1821      1.00000
    140       5.4538      1.00000
    141       5.5357      1.00000
    142       6.4511      0.00000
    143       6.5896      0.00000
    144       6.8865      0.00000
    145       7.3088      0.00000
    146       7.3883      0.00000
    147       7.5151      0.00000
```

Pattern 2, reversed: 22 cycles, energy −417.2776 eV, root mean square force 0.961 eV/Å.

```
 spin component 1
 k-point     2 :       0.0000    0.0000   -0.5000
  band No.  band energies     occupation
    136       4.7912      1.00000
    137       5.2202      1.00000
    138       5.3824      1.00000
    139       5.5873      1.00000
    140       6.0543      0.00000
    141       6.1862      0.00000
    142       7.2678      0.00000
    143       7.3432      0.00000
    144       7.5149      0.00000
    145       7.9118      0.00000
    146       7.9442      0.00000
    147       8.0181      0.00000
```

| Pattern | Separation, forward (eV) | Reversed (eV) | Their mean (eV) | Less that at rest (meV) | Valence edge's shift (meV) | Conduction edge's shift (meV) |
| --- | --- | --- | --- | --- | --- | --- |
| 1 | 0.9539 | 1.1981 | 1.0760 | +30.3 | −43.4 | −13.0 |
| 2 | 0.9847 | 1.1193 | 1.0520 | +6.3 | +18.1 | +24.4 |

The mean shift of the gap is +18.3 meV, with a standard error of 12.0 meV over the 2 patterns.

### Wider groups of levels

Displacements also make the edge's levels repel those a little further out. That narrows the gap in the real crystal too, but a supercell holds only a few of those levels, and one that happens to lie close can push far too hard. In a flat band the outermost level is also just that of the site which the displacements favour most. The mean of a wider group, cut off at the widest spacing between 0.15 and 0.35 eV from the edge, has none of these effects among its own levels, real or not, though it keeps those with deeper ones, and may take in other bands that move differently. Its difference from the edge's own shift is counted as an error. In the main supercell the wide groups have 4 and 2 of the valence and conduction levels, whose means lie 1.2750 eV apart at rest. In the small supercell the wide groups have 2 and 3 of the valence and conduction levels, whose means lie 1.2212 eV apart at rest.

| Supercell | T (K) | Pattern | Separation, forward (eV) | Reversed (eV) | Their mean less that at rest (meV) |
| --- | --- | --- | --- | --- | --- |
| Main | 0 | 1 | 1.2168 | 0.9563 | −188.5 |
| Main | 0 | 2 | 1.0436 | 1.3722 | −67.2 |
| Main | 0 | 3 | 1.3084 | 0.9327 | −154.5 |
| Main | 300 | 1 | 1.1466 | 0.8228 | −290.3 |
| Main | 300 | 2 | 0.9673 | 1.3427 | −120.1 |
| Main | 300 | 3 | 1.2437 | 0.8762 | −215.1 |
| Main | 600 | 1 | 0.9665 | 0.6048 | −489.4 |
| Main | 600 | 2 | 0.8787 | 1.2412 | −215.1 |
| Main | 600 | 3 | 1.0910 | 0.7458 | −356.7 |
| Small | 300 | 1 | 1.1379 | 1.3248 | +10.1 |
| Small | 300 | 2 | 1.1476 | 1.2550 | −19.9 |

### The amplitudes against DFT's forces

The displaced supercells also test the amplitudes. DFT's forces F do the work W = −F·u against the displacements u, which for harmonic motion is twice the energy E above rest. So 2E − W/2 is the quadratic part of DFT's energy, which should equal the potential's harmonic energy, and W/2 − E is the quartic part.

| T (K) | Pattern | Potential's harmonic energy (eV) | E, mean of the pair (eV) | W, mean of the pair (eV) | Quadratic part (eV) | Quartic part (eV) |
| --- | --- | --- | --- | --- | --- | --- |
| 0 | 1 | 2.383 | 3.691 | 7.463 | 3.650 | 0.041 |
| 0 | 2 | 2.383 | 2.713 | 5.503 | 2.675 | 0.038 |
| 0 | 3 | 2.383 | 3.121 | 6.281 | 3.102 | 0.020 |
| 300 | 1 | 3.521 | 5.887 | 11.997 | 5.775 | 0.112 |
| 300 | 2 | 3.521 | 4.537 | 9.403 | 4.372 | 0.165 |
| 300 | 3 | 3.521 | 5.223 | 10.589 | 5.152 | 0.071 |
| 600 | 1 | 5.883 | 10.318 | 21.341 | 9.965 | 0.352 |
| 600 | 2 | 5.883 | 8.050 | 17.394 | 7.403 | 0.647 |
| 600 | 3 | 5.883 | 9.143 | 18.791 | 8.891 | 0.252 |

The mean work over twice the potential's mean harmonic energy is r = 1.346 at 0 K, r = 1.514 at 300 K and r = 1.630 at 600 K. A ratio above 1, from either part, means that DFT's own amplitudes would be smaller. Their squares, and with them the shift, go as 1/√r at 0 K and nearer to 1/r when warm.

### Polar waves longer than the supercell

The edges' masses haven't been calculated, so the part of the polar phonons whose waves are longer than the supercell isn't given. It would narrow the gap further.

### Thermal expansion

The gap's change with volume hasn't been calculated, so the shifts are at a fixed lattice.

### Error bars and the sum

The sampling error is the standard error over the patterns. The error from the choice of levels is the difference from the wide groups' mean shifts, of −136.7 meV at 0 K, −208.5 meV at 300 K and −353.7 meV at 600 K. The error from the size is the difference between the two supercells' wide groups at 300 K, |−208.5 − (−4.9)| = 203.6 meV, or that difference's standard error of 51.5 meV if it is more. It includes the smaller supercell's sampling noise and its coarser sum over the electrons' wave vectors, and tests no direction in which the two are equally long. At another temperature it is multiplied by the ratio of the wide groups' shifts, capped at 2. The error from the amplitudes is the shift times |1/√r − 1| at 0 K, and times |1/r − 1| above.

| T (K) | Sampling (meV) | Choice of levels (meV) | Supercell's size, by the wider groups (meV) | Amplitudes (meV) | In quadrature (meV) | DFT's restoring work over the harmonic one |
| --- | --- | --- | --- | --- | --- | --- |
| 0 | 66.6 | 43.9 | 133.5 | 25.0 | 157.5 | 1.35 |
| 300 | 62.1 | 72.8 | 203.6 | 95.6 | 244.5 | 1.51 |
| 600 | 75.3 | 96.6 | 345.5 | 174.0 | 405.7 | 1.63 |

| T (K) | In the supercell (meV) |
| --- | --- |
| 0 | −181 ± 158 |
| 300, with strained bonds | −281 ± 244 |
| 600, with strained bonds | −450 ± 406 |

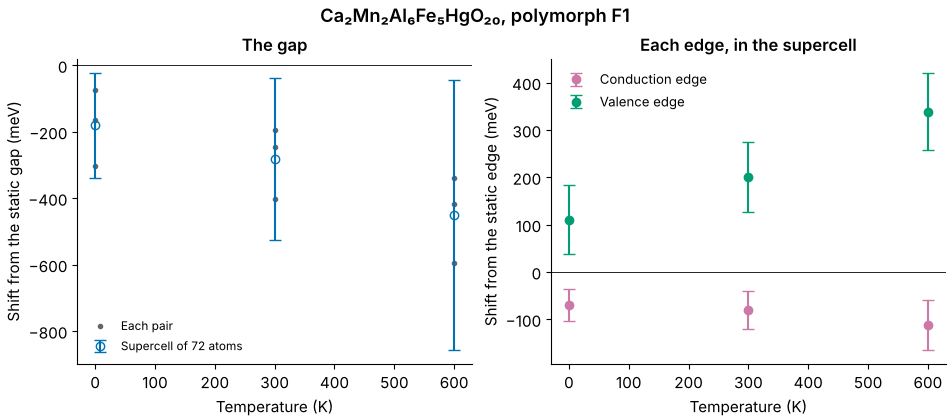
The gap's shift from its value with the atoms at rest, with its error bars (left), and each edge's shift in the main supercell, with its standard error (right). The harmonic points at 300 and 600 K have strained bonds.

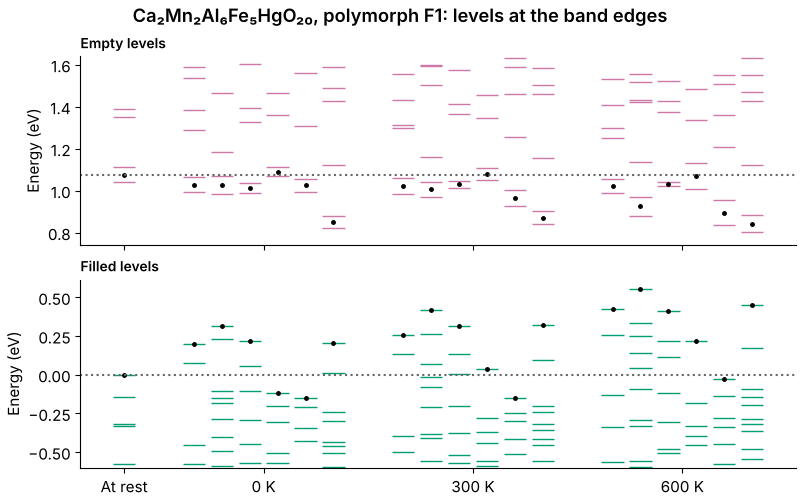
The levels at each band edge's wave vector in the main supercell, at rest and in each displaced arrangement that is used, measured from the highest filled level at rest. Black dots are the means that stand for the edges, and the dotted lines are those at rest.

### Limits

No bar covers the functional's error in the coupling. Self-trapping, spin disorder and spin–orbit coupling are left out. Each edge is followed at one wave vector and in one spin, and another may pass it.

2 of the supercell's 213 modes are imaginary or under 0.25 THz in the potential. They are given no amplitude, so their part of the harmonic shift is missing and no bar covers it.

The highest filled and the lowest empty level come within 0.15 eV of each other in 1 of 6 arrangements at 600 K. The least gap among them is 0.14 eV. So that row is beyond what frozen displacements can describe well.

The potential has no minimum at this structure, as relaxing moved its atoms by up to 0.53 Å. Its curvatures were taken at DFT's positions, where its forces reach 1.95 eV/Å, and no dynamics was run in it. It has no spins.

At 0, 300 and 600 K DFT's restoring work is over 1.25 times the harmonic one. The amplitudes' error is then one-sided, towards a smaller shift. Rows where it is over 1.5 times are marked as strained. At 600 K the most shortened contact, O–Ca, closes from 2.60 to 1.93 Å.

The polar waves longer than the supercell are left out, and would narrow the gap further.

Thermal expansion is left out.

### Wall time and hardware

Phonons by finite displacements in PET-MAD, supercells of 72 and 36 atoms: 76 s of wall time on 16 virtual x86-64 CPUs (AMD EPYC), loading included
VASP, r²SCAN+rVV10+U with spin, self-consistent supercell of 72 atoms: 7 min of wall time in one run, on 60 virtual x86-64 CPUs of shared hosts
VASP, r²SCAN+rVV10+U with spin, self-consistent supercell of 72 atoms: a median of 21 min of wall time each (17 to 34 over 18 runs, to the nearest minute), on 16 virtual x86-64 CPUs of shared hosts
VASP, r²SCAN+rVV10+U with spin, self-consistent supercell of 36 atoms: a median of 4 min of wall time each (3 to 6 over 5 runs, to the nearest minute), on 16 virtual x86-64 CPUs of shared hosts
VASP, r²SCAN+rVV10+U with spin, the cell of 36 atoms on a 5×5×2 mesh: 26 min of wall time on 60 virtual x86-64 CPUs
